# Absorption with the atoms in motion: Be3V3Cu2IO12, polymorph S1

The nominal charges in Be3V3Cu2IO12 are Be +2, V +5, Cu +2, I -1 and O -2.

## Absorption with the atoms in motion, of Be3V3Cu2IO12 in polymorph S1

Structure: S1 (P42), 42 atoms
Spins: collinear, with opposed sublattices (Cu↑, Cu↑, Cu↓, Cu↓), held fully ordered at every temperature; U − J: Cu 3.4 eV, from the calculation of the Hubbard U

Displacing a supercell's atoms lets light drive transitions that the static crystal forbids, by momentum or by symmetry, and it shifts and smears the allowed ones. So the independent-particle spectrum of the main supercell of 84 atoms, from the calculation of the gap against temperature, is compared at rest and as displaced for 300 K. Each is VASP's, in r²SCAN+rVV10+U at the held density, on a 3×3×3 mesh of 14 distinct wave vectors, with Gaussians of 0.1 eV. It is used up to 5.46 eV, within which the empty bands cover every transition. The density comes from one wave vector and the mesh need not have the crystal's symmetry, so directions that should be alike can differ a little.

### At rest

The least gap on the mesh is 1.4597 eV. VASP printed these diagonal components:

```
  frequency dependent IMAGINARY DIELECTRIC FUNCTION (independent particle, no local field effects) density-density
     E(ev)      X         Y         Z
    0.000000   -0.000000   -0.000000   -0.000000
    0.100000    0.000000    0.000000    0.000000
    0.200000    0.000000    0.000000    0.000000
    0.300000    0.000000    0.000000    0.000000
    0.400000    0.000000    0.000000    0.000000
    0.500000    0.000000    0.000000    0.000000
    0.600000    0.000000    0.000000    0.000000
    0.700000    0.000000    0.000000    0.000000
    0.800000    0.000000    0.000000    0.000000
    0.900000    0.000000    0.000000    0.000000
    1.000000    0.000000    0.000000    0.000000
    1.100000    0.000000    0.000000    0.000000
    1.200000    0.000002    0.000002    0.000000
    1.300000    0.000212    0.000211    0.000018
    1.400000    0.007661    0.007591    0.000789
    1.500000    0.070972    0.070304    0.009186
    1.600000    0.170550    0.169538    0.043398
    1.700000    0.182326    0.181887    0.100975
    1.800000    0.228750    0.228200    0.147192
    1.900000    0.147100    0.148080    0.140734
    2.000000    0.101159    0.101458    0.172770
    2.100000    0.187701    0.187086    0.339745
    2.200000    0.185897    0.186492    0.281252
    2.300000    0.239408    0.240525    0.211314
    2.400000    0.906409    0.906555    0.760265
    2.500000    1.776364    1.777274    1.840947
    2.600000    2.017417    2.018522    2.074486
    2.700000    1.625484    1.625431    1.666709
    2.800000    1.028904    1.029321    1.258755
    2.900000    0.948800    0.949394    1.371177
    3.000000    1.293399    1.293386    1.496137
    3.100000    1.687502    1.683456    1.696312
    3.200000    1.885916    1.884842    1.664040
    3.300000    1.645347    1.648564    1.539430
    3.400000    1.415764    1.419101    1.658249
    3.500000    1.490647    1.494054    1.832273
    3.600000    1.604308    1.605578    2.036232
    3.700000    1.736311    1.736677    1.935793
    3.800000    1.828956    1.828337    1.773526
    3.900000    2.235884    2.235403    2.082494
    4.000000    3.556763    3.554679    2.347885
    4.100000    4.653680    4.648341    2.634768
    4.200000    4.675871    4.677048    3.135076
    4.300000    4.763087    4.766935    3.528036
    4.400000    4.877054    4.879010    3.896466
    4.500000    4.840534    4.837842    4.538634
    4.600000    4.411448    4.409474    4.774130
    4.700000    3.860400    3.860870    4.231101
    4.800000    3.915241    3.916986    3.619966
    4.900000    4.027445    4.027032    3.251278
    5.000000    3.973154    3.971410    2.853056
    5.100000    3.849861    3.848697    2.617862
    5.200000    3.749908    3.749847    2.845131
    5.300000    3.790635    3.788766    2.991591
    5.400000    3.969178    3.966472    2.959207
```

### At 300 K, pattern 1, forward

The least gap on the mesh is 1.0515 eV. VASP printed these diagonal components:

```
  frequency dependent IMAGINARY DIELECTRIC FUNCTION (independent particle, no local field effects) density-density
     E(ev)      X         Y         Z
    0.000000   -0.000000   -0.000000   -0.000000
    0.100000    0.000000    0.000000    0.000000
    0.200000    0.000000    0.000000    0.000000
    0.300000    0.000000    0.000000    0.000000
    0.400000    0.000000    0.000000    0.000000
    0.500000    0.000000    0.000000    0.000000
    0.600000    0.000000    0.000000    0.000000
    0.700000    0.000000    0.000000    0.000000
    0.800000    0.000005    0.000008    0.000002
    0.900000    0.000428    0.000695    0.000130
    1.000000    0.005457    0.008553    0.001591
    1.100000    0.012733    0.023323    0.004650
    1.200000    0.031266    0.093699    0.026483
    1.300000    0.089454    0.177902    0.080010
    1.400000    0.140692    0.143061    0.100105
    1.500000    0.156870    0.168058    0.105643
    1.600000    0.214133    0.241005    0.172506
    1.700000    0.207913    0.173472    0.166549
    1.800000    0.136503    0.146857    0.160807
    1.900000    0.130165    0.173733    0.224971
    2.000000    0.165370    0.307365    0.306128
    2.100000    0.333894    0.663265    0.518932
    2.200000    0.667229    1.210419    1.011123
    2.300000    1.106537    1.529941    1.457243
    2.400000    1.693411    1.705767    1.707113
    2.500000    2.040531    1.521861    1.564817
    2.600000    1.944318    1.226070    1.243885
    2.700000    1.577045    1.223246    1.214502
    2.800000    1.298126    1.189046    1.347071
    2.900000    1.305383    1.376933    1.487937
    3.000000    1.350082    1.615670    1.575265
    3.100000    1.414048    1.777295    1.578159
    3.200000    1.532223    1.781889    1.534710
    3.300000    1.720581    1.770484    1.632650
    3.400000    1.823454    1.774843    1.803508
    3.500000    2.079065    2.052053    2.004903
    3.600000    2.255267    2.328963    2.180476
    3.700000    2.488744    2.439533    2.277048
    3.800000    2.826296    2.750644    2.469472
    3.900000    2.980786    3.159687    2.624093
    4.000000    3.257652    3.712122    2.866201
    4.100000    3.696252    4.306677    3.348696
    4.200000    4.021513    4.618419    3.431588
    4.300000    4.286785    4.828863    3.601186
    4.400000    4.584034    4.760255    3.863966
    4.500000    4.601797    4.396506    3.785457
    4.600000    4.593332    4.171017    3.519308
    4.700000    4.547951    4.007381    3.386541
    4.800000    4.350028    3.955446    3.380793
    4.900000    4.296941    3.924458    3.339783
    5.000000    4.211587    3.811747    3.206810
    5.100000    3.975180    3.602305    3.022912
    5.200000    3.806418    3.616362    2.967263
    5.300000    3.973786    4.019735    3.001643
    5.400000    4.178002    4.296650    3.122726
```

### At 300 K, pattern 1, reversed

The least gap on the mesh is 1.2858 eV. VASP printed these diagonal components:

```
  frequency dependent IMAGINARY DIELECTRIC FUNCTION (independent particle, no local field effects) density-density
     E(ev)      X         Y         Z
    0.000000    0.000000    0.000000    0.000000
    0.100000    0.000000    0.000000    0.000000
    0.200000    0.000000    0.000000    0.000000
    0.300000    0.000000    0.000000    0.000000
    0.400000    0.000000    0.000000    0.000000
    0.500000    0.000000    0.000000    0.000000
    0.600000    0.000000    0.000000    0.000000
    0.700000    0.000000    0.000000    0.000000
    0.800000    0.000000    0.000000    0.000000
    0.900000    0.000000    0.000000    0.000000
    1.000000    0.000000    0.000000    0.000000
    1.100000    0.000062    0.000071    0.000032
    1.200000    0.003116    0.002219    0.002172
    1.300000    0.037535    0.023098    0.029153
    1.400000    0.110747    0.112306    0.078076
    1.500000    0.140021    0.173276    0.070559
    1.600000    0.183157    0.153691    0.107079
    1.700000    0.219509    0.248765    0.178966
    1.800000    0.214715    0.255023    0.193868
    1.900000    0.168164    0.141719    0.161814
    2.000000    0.217930    0.161112    0.222847
    2.100000    0.400690    0.275914    0.305505
    2.200000    0.786046    0.473389    0.517693
    2.300000    1.069681    0.887661    0.960479
    2.400000    1.435575    1.437640    1.462381
    2.500000    1.658483    1.610407    1.769587
    2.600000    1.455264    1.524021    1.565849
    2.700000    1.362874    1.671304    1.605558
    2.800000    1.415958    1.659659    1.683678
    2.900000    1.375572    1.582664    1.628241
    3.000000    1.435737    1.395381    1.525715
    3.100000    1.654134    1.431483    1.689856
    3.200000    1.842052    1.570867    1.982150
    3.300000    1.980305    1.672143    2.082972
    3.400000    2.060654    1.887049    2.059286
    3.500000    2.066682    2.135182    2.044457
    3.600000    2.209478    2.337593    2.082135
    3.700000    2.442234    2.796129    2.282449
    3.800000    2.835413    3.419480    2.530128
    3.900000    3.291379    4.061849    2.761718
    4.000000    3.887513    4.432742    3.008416
    4.100000    4.549677    4.526539    3.262103
    4.200000    4.893158    4.490329    3.571730
    4.300000    4.776389    4.457526    3.856533
    4.400000    4.655321    4.512096    4.024183
    4.500000    4.455485    4.359371    3.908009
    4.600000    4.198296    4.180317    3.828219
    4.700000    4.082671    3.993217    3.806298
    4.800000    4.211564    3.917272    3.572592
    4.900000    4.342985    4.002744    3.273213
    5.000000    4.246191    4.012257    3.045515
    5.100000    4.069755    3.966640    2.947751
    5.200000    4.006062    4.044009    3.058731
    5.300000    3.997368    4.054501    3.170381
    5.400000    3.888430    4.132739    3.222499
```

### At 300 K, pattern 2, forward

The least gap on the mesh is 0.8852 eV. VASP printed these diagonal components:

```
  frequency dependent IMAGINARY DIELECTRIC FUNCTION (independent particle, no local field effects) density-density
     E(ev)      X         Y         Z
    0.000000   -0.000000   -0.000000    0.000000
    0.100000    0.000000    0.000000    0.000000
    0.200000    0.000000    0.000000    0.000000
    0.300000    0.000000    0.000000    0.000000
    0.400000    0.000000    0.000000    0.000000
    0.500000    0.000000    0.000000    0.000000
    0.600000    0.000000    0.000000    0.000000
    0.700000    0.000003    0.000016    0.000011
    0.800000    0.000424    0.001639    0.001222
    0.900000    0.007641    0.024358    0.019989
    1.000000    0.021171    0.058236    0.050227
    1.100000    0.022582    0.064410    0.041255
    1.200000    0.058504    0.143171    0.070865
    1.300000    0.107265    0.190054    0.098040
    1.400000    0.111986    0.156838    0.105503
    1.500000    0.110763    0.149243    0.120618
    1.600000    0.113329    0.105484    0.107089
    1.700000    0.129992    0.126423    0.120652
    1.800000    0.239841    0.234414    0.152442
    1.900000    0.427645    0.394456    0.237919
    2.000000    0.492384    0.536682    0.389060
    2.100000    0.702157    0.889429    0.697378
    2.200000    1.065559    1.291369    0.991883
    2.300000    1.426131    1.530459    1.252440
    2.400000    1.727793    1.598870    1.566796
    2.500000    1.709756    1.597867    1.640203
    2.600000    1.689896    1.636866    1.423883
    2.700000    1.559127    1.445273    1.341561
    2.800000    1.374835    1.421332    1.487561
    2.900000    1.397250    1.446516    1.567031
    3.000000    1.672536    1.505849    1.533601
    3.100000    2.000637    1.509134    1.561650
    3.200000    2.238359    1.705732    1.711103
    3.300000    2.217365    1.982902    1.974579
    3.400000    2.052417    1.949034    2.101339
    3.500000    2.111077    2.059983    2.125189
    3.600000    2.372666    2.399005    2.124292
    3.700000    2.668976    2.871842    2.294628
    3.800000    3.216897    3.502665    2.849297
    3.900000    3.906295    4.048147    3.241323
    4.000000    4.343282    4.510447    3.375267
    4.100000    4.661307    5.036907    3.564364
    4.200000    4.885905    5.034956    3.573283
    4.300000    4.795990    4.661382    3.646021
    4.400000    4.521485    4.646336    3.841839
    4.500000    4.303992    4.641532    3.878134
    4.600000    4.137814    4.227764    3.732221
    4.700000    4.043628    3.968607    3.609793
    4.800000    4.092966    4.084097    3.474700
    4.900000    4.103955    4.160873    3.282396
    5.000000    4.063788    4.068174    3.296432
    5.100000    4.133193    3.877186    3.420792
    5.200000    4.245287    3.898012    3.508257
    5.300000    4.408943    4.060075    3.639737
    5.400000    4.496909    4.207070    3.762601
```

### At 300 K, pattern 2, reversed

The least gap on the mesh is 0.6490 eV. VASP printed these diagonal components:

```
  frequency dependent IMAGINARY DIELECTRIC FUNCTION (independent particle, no local field effects) density-density
     E(ev)      X         Y         Z
    0.000000   -0.000000    0.000000    0.000000
    0.100000    0.000000    0.000000    0.000001
    0.200000    0.000000    0.000000    0.000000
    0.300000    0.000000    0.000000    0.000000
    0.400000    0.000002    0.000001    0.000001
    0.500000    0.000506    0.000217    0.000142
    0.600000    0.021336    0.007383    0.005474
    0.700000    0.155865    0.046226    0.039037
    0.800000    0.209995    0.059625    0.063804
    0.900000    0.066916    0.045072    0.092239
    1.000000    0.057108    0.051767    0.123416
    1.100000    0.079023    0.030631    0.055966
    1.200000    0.064026    0.031702    0.035293
    1.300000    0.069730    0.052812    0.043544
    1.400000    0.156118    0.103543    0.082039
    1.500000    0.281468    0.166514    0.149419
    1.600000    0.293300    0.167792    0.254108
    1.700000    0.286951    0.175745    0.274115
    1.800000    0.290410    0.144974    0.248884
    1.900000    0.489752    0.148328    0.365034
    2.000000    0.787724    0.219542    0.516461
    2.100000    1.308917    0.456431    0.727697
    2.200000    0.959487    0.516648    0.689317
    2.300000    0.580246    0.564144    0.885699
    2.400000    0.882478    1.048301    1.231043
    2.500000    1.453449    1.548684    1.757813
    2.600000    1.703861    1.731113    1.745400
    2.700000    1.932202    1.940690    1.866972
    2.800000    1.594290    1.703587    1.782919
    2.900000    1.469504    1.494926    1.516683
    3.000000    1.405696    1.497886    1.520391
    3.100000    1.432899    1.491321    1.534702
    3.200000    1.530568    1.683869    1.583135
    3.300000    1.563728    1.734724    1.750684
    3.400000    1.546634    1.517895    1.880021
    3.500000    1.705861    1.555188    1.863069
    3.600000    1.883666    1.945954    1.934310
    3.700000    2.234707    2.459064    2.160636
    3.800000    2.778691    2.773343    2.377490
    3.900000    3.280745    3.054712    2.497542
    4.000000    3.625308    3.404391    2.587495
    4.100000    3.946372    3.662701    2.854867
    4.200000    4.158997    3.847693    3.323205
    4.300000    4.212268    4.031706    3.601976
    4.400000    4.193593    4.229303    3.734746
    4.500000    4.060342    4.246705    3.628119
    4.600000    3.994942    4.270627    3.370754
    4.700000    4.157982    4.314483    3.286325
    4.800000    4.264569    4.154216    3.165796
    4.900000    4.162017    4.086959    3.075011
    5.000000    4.060401    4.280055    3.092370
    5.100000    4.063314    4.277742    3.073165
    5.200000    4.149865    4.050061    3.046131
    5.300000    4.131445    3.928336    3.113288
    5.400000    4.090372    3.996814    3.172934
```

### The onset and the weight

VASP's data file has the same curves more finely. Averaged over the three directions, over steps of 0.02 eV, and over each pair of arrangements, they are:

```
E (eV), at rest, pattern 1, pattern 2
0.48 0.0000 0.0000 0.0001
0.50 0.0000 0.0000 0.0001
0.52 0.0000 0.0000 0.0004
0.54 0.0000 0.0000 0.0008
0.56 0.0000 0.0000 0.0017
0.58 0.0000 0.0000 0.0032
0.60 0.0000 0.0000 0.0058
0.62 0.0000 0.0000 0.0097
0.64 0.0000 0.0000 0.0153
0.66 0.0000 0.0000 0.0226
0.68 0.0000 0.0000 0.0311
0.70 0.0000 0.0000 0.0401
0.72 0.0000 0.0000 0.0485
0.74 0.0000 0.0000 0.0550
0.76 0.0000 0.0000 0.0585
0.78 0.0000 0.0000 0.0587
0.80 0.0000 0.0000 0.0560
0.82 0.0000 0.0000 0.0514
0.84 0.0000 0.0000 0.0465
0.86 0.0000 0.0000 0.0428
0.88 0.0000 0.0001 0.0414
0.90 0.0000 0.0002 0.0428
0.92 0.0000 0.0004 0.0465
0.94 0.0000 0.0007 0.0513
0.96 0.0000 0.0012 0.0559
0.98 0.0000 0.0018 0.0591
1.00 0.0000 0.0026 0.0602
1.02 0.0000 0.0035 0.0591
1.04 0.0000 0.0043 0.0566
1.06 0.0000 0.0051 0.0534
1.08 0.0000 0.0059 0.0506
1.10 0.0000 0.0068 0.0491
1.12 0.0000 0.0082 0.0494
1.14 0.0000 0.0105 0.0516
1.16 0.0000 0.0142 0.0556
1.18 0.0000 0.0195 0.0610
1.20 0.0000 0.0266 0.0673
1.22 0.0000 0.0350 0.0739
1.24 0.0000 0.0444 0.0802
1.26 0.0000 0.0540 0.0856
1.28 0.0001 0.0636 0.0900
1.30 0.0001 0.0728 0.0935
1.32 0.0003 0.0819 0.0967
1.34 0.0007 0.0908 0.1002
1.36 0.0015 0.0993 0.1048
1.38 0.0030 0.1073 0.1112
1.40 0.0055 0.1141 0.1194
1.42 0.0095 0.1195 0.1291
1.44 0.0156 0.1238 0.1393
1.46 0.0243 0.1273 0.1490
1.48 0.0359 0.1310 0.1570
1.50 0.0503 0.1359 0.1629
1.52 0.0668 0.1423 0.1665
1.54 0.0842 0.1505 0.1684
1.56 0.1011 0.1598 0.1698
1.58 0.1159 0.1695 0.1713
1.60 0.1276 0.1785 0.1736
1.62 0.1360 0.1862 0.1765
1.64 0.1415 0.1921 0.1796
1.66 0.1456 0.1961 0.1824
1.68 0.1496 0.1984 0.1843
1.70 0.1552 0.1991 0.1856
1.72 0.1631 0.1985 0.1870
1.74 0.1733 0.1966 0.1897
1.76 0.1844 0.1935 0.1950
1.78 0.1945 0.1895 0.2044
1.80 0.2010 0.1846 0.2188
1.82 0.2016 0.1793 0.2386
1.84 0.1952 0.1741 0.2628
1.86 0.1822 0.1697 0.2897
1.88 0.1645 0.1671 0.3173
1.90 0.1454 0.1670 0.3437
1.92 0.1284 0.1704 0.3685
1.94 0.1164 0.1780 0.3928
1.96 0.1115 0.1905 0.4190
1.98 0.1146 0.2079 0.4507
2.00 0.1256 0.2304 0.4910
2.02 0.1435 0.2577 0.5415
2.04 0.1666 0.2896 0.6016
2.06 0.1922 0.3262 0.6680
2.08 0.2172 0.3683 0.7350
2.10 0.2377 0.4169 0.7963
2.12 0.2507 0.4733 0.8460
2.14 0.2544 0.5386 0.8811
2.16 0.2486 0.6124 0.9021
2.18 0.2353 0.6931 0.9127
2.20 0.2179 0.7776 0.9192
2.22 0.2008 0.8625 0.9276
2.24 0.1886 0.9446 0.9427
2.26 0.1863 1.0222 0.9666
2.28 0.1988 1.0961 0.9995
2.30 0.2321 1.1687 1.0403
2.32 0.2919 1.2433 1.0882
2.34 0.3836 1.3224 1.1430
2.36 0.5101 1.4061 1.2043
2.38 0.6705 1.4916 1.2715
2.40 0.8589 1.5729 1.3426
2.42 1.0647 1.6421 1.4138
2.44 1.2742 1.6919 1.4808
2.46 1.4733 1.7170 1.5389
2.48 1.6499 1.7163 1.5848
2.50 1.7960 1.6933 1.6172
2.52 1.9081 1.6546 1.6369
2.54 1.9858 1.6085 1.6468
2.56 2.0312 1.5631 1.6508
2.58 2.0469 1.5239 1.6526
2.60 2.0352 1.4938 1.6553
2.62 1.9986 1.4730 1.6605
2.64 1.9385 1.4599 1.6678
2.66 1.8568 1.4520 1.6756
2.68 1.7556 1.4468 1.6809
2.70 1.6386 1.4424 1.6804
2.72 1.5125 1.4380 1.6716
2.74 1.3864 1.4338 1.6534
2.76 1.2711 1.4308 1.6266
2.78 1.1761 1.4302 1.5944
2.80 1.1074 1.4324 1.5610
2.82 1.0662 1.4374 1.5307
2.84 1.0491 1.4439 1.5069
2.86 1.0506 1.4505 1.4913
2.88 1.0655 1.4559 1.4835
2.90 1.0903 1.4594 1.4823
2.92 1.1244 1.4614 1.4857
2.94 1.1685 1.4632 1.4922
2.96 1.2235 1.4663 1.5010
2.98 1.2886 1.4727 1.5113
3.00 1.3612 1.4833 1.5227
3.02 1.4368 1.4986 1.5346
3.04 1.5104 1.5182 1.5465
3.06 1.5781 1.5410 1.5588
3.08 1.6376 1.5657 1.5724
3.10 1.6886 1.5908 1.5887
3.12 1.7317 1.6156 1.6094
3.14 1.7670 1.6396 1.6356
3.16 1.7936 1.6628 1.6673
3.18 1.8091 1.6853 1.7035
3.20 1.8106 1.7073 1.7421
3.22 1.7960 1.7289 1.7802
3.24 1.7651 1.7502 1.8146
3.26 1.7204 1.7709 1.8423
3.28 1.6669 1.7909 1.8610
3.30 1.6115 1.8098 1.8701
3.32 1.5615 1.8275 1.8704
3.34 1.5230 1.8443 1.8642
3.36 1.4999 1.8613 1.8551
3.38 1.4924 1.8800 1.8466
3.40 1.4983 1.9017 1.8416
3.42 1.5134 1.9276 1.8419
3.44 1.5338 1.9577 1.8484
3.46 1.5565 1.9914 1.8611
3.48 1.5804 2.0273 1.8796
3.50 1.6058 2.0637 1.9038
3.52 1.6333 2.0994 1.9336
3.54 1.6629 2.1338 1.9693
3.56 1.6934 2.1670 2.0108
3.58 1.7226 2.1995 2.0579
3.60 1.7484 2.2324 2.1103
3.62 1.7692 2.2672 2.1677
3.64 1.7847 2.3053 2.2300
3.66 1.7951 2.3485 2.2974
3.68 1.8010 2.3981 2.3701
3.70 1.8027 2.4548 2.4487
3.72 1.8009 2.5182 2.5334
3.74 1.7971 2.5870 2.6238
3.76 1.7944 2.6591 2.7191
3.78 1.7973 2.7325 2.8174
3.80 1.8113 2.8051 2.9163
3.82 1.8412 2.8760 3.0129
3.84 1.8913 2.9449 3.1048
3.86 1.9642 3.0123 3.1900
3.88 2.0621 3.0792 3.2676
3.90 2.1863 3.1467 3.3377
3.92 2.3373 3.2161 3.4019
3.94 2.5142 3.2883 3.4622
3.96 2.7138 3.3642 3.5210
3.98 2.9298 3.4440 3.5802
4.00 3.1528 3.5276 3.6412
4.02 3.3709 3.6142 3.7041
4.04 3.5714 3.7022 3.7684
4.06 3.7432 3.7891 3.8326
4.08 3.8789 3.8719 3.8952
4.10 3.9768 3.9477 3.9541
4.12 4.0415 4.0138 4.0072
4.14 4.0821 4.0687 4.0529
4.16 4.1097 4.1120 4.0899
4.18 4.1345 4.1452 4.1177
4.20 4.1631 4.1709 4.1369
4.22 4.1977 4.1929 4.1483
4.24 4.2369 4.2150 4.1538
4.26 4.2775 4.2399 4.1558
4.28 4.3164 4.2690 4.1565
4.30 4.3526 4.3013 4.1584
4.32 4.3870 4.3342 4.1629
4.34 4.4222 4.3641 4.1702
4.36 4.4608 4.3868 4.1794
4.38 4.5040 4.3992 4.1882
4.40 4.5510 4.3992 4.1942
4.42 4.5993 4.3866 4.1949
4.44 4.6459 4.3627 4.1888
4.46 4.6869 4.3300 4.1750
4.48 4.7188 4.2917 4.1538
4.50 4.7380 4.2512 4.1261
4.52 4.7405 4.2111 4.0934
4.54 4.7228 4.1735 4.0576
4.56 4.6822 4.1394 4.0211
4.58 4.6176 4.1091 3.9865
4.60 4.5305 4.0819 3.9561
4.62 4.4254 4.0571 3.9317
4.64 4.3093 4.0339 3.9142
4.66 4.1912 4.0119 3.9034
4.68 4.0805 3.9908 3.8983
4.70 3.9855 3.9708 3.8969
4.72 3.9117 3.9521 3.8969
4.74 3.8612 3.9352 3.8958
4.76 3.8322 3.9204 3.8919
4.78 3.8199 3.9080 3.8841
4.80 3.8176 3.8981 3.8726
4.82 3.8186 3.8904 3.8585
4.84 3.8170 3.8842 3.8438
4.86 3.8089 3.8785 3.8303
4.88 3.7925 3.8720 3.8195
4.90 3.7682 3.8631 3.8121
4.92 3.7377 3.8507 3.8080
4.94 3.7036 3.8338 3.8065
4.96 3.6683 3.8120 3.8069
4.98 3.6333 3.7857 3.8084
5.00 3.5993 3.7555 3.8102
5.02 3.5656 3.7226 3.8118
5.04 3.5321 3.6885 3.8126
5.06 3.4987 3.6550 3.8121
5.08 3.4669 3.6241 3.8103
5.10 3.4393 3.5978 3.8076
5.12 3.4192 3.5782 3.8048
5.14 3.4097 3.5666 3.8034
5.16 3.4124 3.5638 3.8044
5.18 3.4264 3.5698 3.8087
5.20 3.4485 3.5835 3.8164
5.22 3.4735 3.6034 3.8270
5.24 3.4959 3.6272 3.8394
5.26 3.5119 3.6528 3.8529
5.28 3.5204 3.6784 3.8666
5.30 3.5236 3.7028 3.8803
5.32 3.5264 3.7255 3.8941
5.34 3.5346 3.7466 3.9082
5.36 3.5534 3.7668 3.9228
5.38 3.5859 3.7867 3.9383
5.40 3.6323 3.8069 3.9545
5.42 3.6900 3.8281 3.9715
```

Each is summed from zero, a row standing for 0.01 eV on either side, and the table gives the photon energy by which the area reaches each value. Areas are used since the mesh leaves spikes in the curve itself.

| Area under ε₂ from zero (eV) | Reached at rest by (eV) | At 300 K, pattern 1 (eV) | At 300 K, pattern 2 (eV) | Shift (meV) |
| --- | --- | --- | --- | --- |
| 0.01 | 1.587 | 1.338 | 0.848 | −494 ± 245 |
| 0.03 | 1.726 | 1.508 | 1.221 | −361 ± 143 |
| 0.1 | 2.132 | 1.897 | 1.720 | −324 ± 89 |
| 0.3 | 2.489 | 2.294 | 2.160 | −262 ± 67 |
| 1 | 2.947 | 2.758 | 2.681 | −228 ± 38 |
| 3 | 4.041 | 3.821 | 3.777 | −242 ± 22 |

The area in each window, in eV, shows how the motion changes the absorption there.

| Window (eV) | At rest | At 300 K |
| --- | --- | --- |
| 0.5 to 1.0 | 0.0000 | 0.0088 ± 0.0087 |
| 1.0 to 1.5 | 0.0024 | 0.0363 ± 0.0076 |
| 1.5 to 2.0 | 0.0718 | 0.1069 ± 0.0164 |
| 2.0 to 2.5 | 0.2462 | 0.5042 ± 0.0119 |
| 2.5 to 3.0 | 0.7471 | 0.7675 ± 0.0279 |
| 3.0 to 3.5 | 0.8113 | 0.8762 ± 0.0012 |
| 3.5 to 4.0 | 0.9847 | 1.3493 ± 0.0078 |
| 4.0 to 4.5 | 2.1075 | 2.0562 ± 0.0197 |
| 4.5 to 5.0 | 2.0289 | 1.9653 ± 0.0160 |

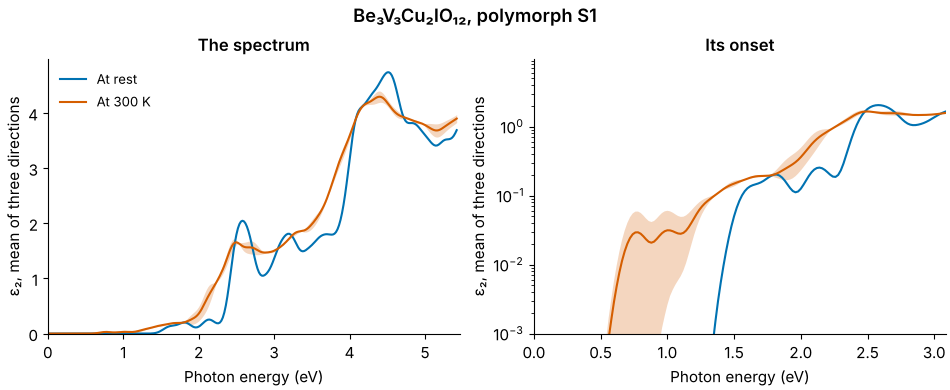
The imaginary part of the permittivity in a supercell of 84 atoms, at rest and displaced as at 300 K, on a linear and a logarithmic scale. The shading spans the two pairs of arrangements. Both curves have the same Gaussian smearing of 0.1 eV.

### Limits

The mesh's least gap at rest is 1.46 eV, against 1.46 eV at the wave vectors where the gap's shift is followed. A mesh this coarse can leave false peaks in either curve, and no finer one was tried.

The smallest areas can follow the smearing's tail and each arrangement's outermost levels, whose least gaps on the mesh are 1.05, 1.29, 0.89 and 0.65 eV. Those depend on the supercell's size, so these shifts aren't the gap's.

Electrons and holes don't interact, the gap is that of r²SCAN+rVV10+U, and spin–orbit coupling, thermal expansion and polar waves longer than the supercell are left out.

The bars are half the difference between two pairs of arrangements, and at least one in the last digit. They cover sampling alone, and two pairs can agree by chance.

The displacements are those of PET-MAD's harmonic phonons, and DFT's restoring work on them is 1.08 times the harmonic one.

### Wall time and hardware

VASP, r²SCAN+rVV10+U with spin, self-consistent density and optical spectrum of a supercell of 84 atoms: a median of 81 min of wall time each (67 to 86 over 5 runs, to the nearest minute), on 60 virtual x86-64 CPUs of shared hosts, with one rank on each or on every other one
